# Absorption with the atoms in motion: Rb3SrCaCdCl9, polymorph F4

The nominal charges in Rb3SrCaCdCl9 are Rb +1, Sr +2, Ca +2, Cd +2 and Cl -1.

## Absorption with the atoms in motion, of Rb3SrCaCdCl9 in polymorph F4

Structure: F4-294 (P1), 60 atoms, which stands for 46% of the polymorph's weight at 300 K; these results are for that ordering alone

Displacing a supercell's atoms lets light drive transitions that the static crystal forbids, by momentum or by symmetry, and it shifts and smears the allowed ones. So the independent-particle spectrum of the main supercell of 60 atoms, from the calculation of the gap against temperature, is compared at rest and as displaced for 300 K. Each is VASP's, in r²SCAN+rVV10 at the held density, on a 3×2×2 mesh of 6 distinct wave vectors, with Gaussians of 0.1 eV. It is used up to 7.52 eV, within which the empty bands cover every transition. The density comes from one wave vector and the mesh need not have the crystal's symmetry, so directions that should be alike can differ a little.

### At rest

The least gap on the mesh is 4.7694 eV. VASP printed these diagonal components:

```
  frequency dependent IMAGINARY DIELECTRIC FUNCTION (independent particle, no local field effects) density-density
     E(ev)      X         Y         Z
    4.000000    0.000000    0.000000    0.000000
    4.100000    0.000000    0.000000    0.000000
    4.200000    0.000000    0.000000    0.000000
    4.300000    0.000000    0.000000    0.000000
    4.400000    0.000000    0.000000    0.000000
    4.500000    0.000003    0.000003    0.000002
    4.600000    0.000529    0.000487    0.000346
    4.700000    0.015065    0.011709    0.010294
    4.800000    0.093337    0.050381    0.071672
    4.900000    0.303485    0.104553    0.222103
    5.000000    0.487885    0.186998    0.424182
    5.100000    0.405750    0.372810    0.544663
    5.200000    0.425177    0.788154    0.647201
    5.300000    0.548168    0.895919    0.794263
    5.400000    0.613746    0.656293    0.762388
    5.500000    0.518982    0.463774    0.570493
    5.600000    0.468569    0.467087    0.506140
    5.700000    0.425730    0.470068    0.530971
    5.800000    0.443789    0.434377    0.575192
    5.900000    0.424003    0.377847    0.557639
    6.000000    0.422443    0.392746    0.503768
    6.100000    0.461488    0.442102    0.509724
    6.200000    0.448833    0.442338    0.561233
    6.300000    0.398367    0.474408    0.560808
    6.400000    0.509413    0.515168    0.654693
    6.500000    0.598146    0.568912    0.817924
    6.600000    0.786301    0.639190    0.784123
    6.700000    0.751704    0.836402    0.762208
    6.800000    0.823421    1.213462    1.088124
    6.900000    1.500230    1.735009    1.587463
    7.000000    2.185693    2.327951    2.023640
    7.100000    2.602009    2.784602    2.372422
    7.200000    2.939287    2.974359    2.893834
    7.300000    3.465130    3.247928    3.299049
    7.400000    3.583344    3.586727    3.517572
    7.500000    3.375958    3.669763    3.449697
```

### At 300 K, snapshot 2

The least gap on the mesh is 4.1858 eV. VASP printed these diagonal components:

```
  frequency dependent IMAGINARY DIELECTRIC FUNCTION (independent particle, no local field effects) density-density
     E(ev)      X         Y         Z
    4.000000    0.000156    0.000026    0.000023
    4.100000    0.003369    0.001104    0.001010
    4.200000    0.010959    0.007287    0.007205
    4.300000    0.014565    0.018410    0.014805
    4.400000    0.028376    0.065096    0.026560
    4.500000    0.052416    0.122825    0.050969
    4.600000    0.094626    0.135426    0.111771
    4.700000    0.196263    0.187568    0.213476
    4.800000    0.378072    0.360614    0.309971
    4.900000    0.431393    0.456645    0.399286
    5.000000    0.394051    0.333191    0.476146
    5.100000    0.258849    0.272286    0.425239
    5.200000    0.298179    0.294798    0.433573
    5.300000    0.404784    0.362492    0.472684
    5.400000    0.526651    0.503165    0.550974
    5.500000    0.571251    0.592185    0.626384
    5.600000    0.575494    0.580619    0.735033
    5.700000    0.580634    0.592397    0.771510
    5.800000    0.512091    0.617706    0.621953
    5.900000    0.441858    0.585931    0.566894
    6.000000    0.380197    0.466165    0.572109
    6.100000    0.375569    0.434069    0.566636
    6.200000    0.446336    0.474156    0.516933
    6.300000    0.494660    0.517244    0.556735
    6.400000    0.582573    0.579380    0.706888
    6.500000    0.747401    0.751550    0.765258
    6.600000    0.924101    1.183252    0.894629
    6.700000    1.114965    1.591557    1.328933
    6.800000    1.350752    1.549074    1.818672
    6.900000    1.960512    1.502791    2.130186
    7.000000    2.461955    1.725417    2.146384
    7.100000    2.725678    2.225889    2.331564
    7.200000    2.739961    2.667520    2.686989
    7.300000    2.856590    3.102524    2.896596
    7.400000    3.245924    3.407178    3.124606
    7.500000    3.445708    3.558799    3.402204
```

### At 300 K, snapshot 4

The least gap on the mesh is 4.5506 eV. VASP printed these diagonal components:

```
  frequency dependent IMAGINARY DIELECTRIC FUNCTION (independent particle, no local field effects) density-density
     E(ev)      X         Y         Z
    4.000000    0.000000    0.000000    0.000000
    4.100000    0.000000    0.000000    0.000000
    4.200000    0.000000    0.000000    0.000000
    4.300000    0.000009    0.000006    0.000005
    4.400000    0.000753    0.000483    0.000555
    4.500000    0.010322    0.007293    0.008923
    4.600000    0.040575    0.030896    0.037694
    4.700000    0.130176    0.067124    0.099876
    4.800000    0.250235    0.145780    0.222871
    4.900000    0.324239    0.325794    0.505057
    5.000000    0.421902    0.500992    0.827519
    5.100000    0.439056    0.584832    0.803906
    5.200000    0.426090    0.552179    0.530728
    5.300000    0.392356    0.581826    0.379869
    5.400000    0.415200    0.614425    0.400319
    5.500000    0.459896    0.524692    0.507118
    5.600000    0.501745    0.454733    0.578981
    5.700000    0.510304    0.494487    0.614139
    5.800000    0.500647    0.530450    0.591918
    5.900000    0.470505    0.488026    0.568541
    6.000000    0.441468    0.489748    0.534353
    6.100000    0.449367    0.508404    0.537085
    6.200000    0.510642    0.529611    0.532409
    6.300000    0.523887    0.575539    0.580292
    6.400000    0.575957    0.620794    0.695965
    6.500000    0.588330    0.703748    0.830691
    6.600000    0.713139    0.750706    0.946081
    6.700000    1.095465    1.041995    1.103173
    6.800000    1.591186    1.551619    1.555516
    6.900000    2.004971    1.966254    1.868779
    7.000000    2.299372    2.240024    2.023769
    7.100000    2.666510    2.411651    2.371641
    7.200000    3.144953    2.779849    2.840720
    7.300000    3.462939    3.182109    3.030687
    7.400000    3.430022    3.306652    3.209205
    7.500000    3.432520    3.354530    3.372440
```

### At 300 K, snapshot 6

The least gap on the mesh is 4.1493 eV. VASP printed these diagonal components:

```
  frequency dependent IMAGINARY DIELECTRIC FUNCTION (independent particle, no local field effects) density-density
     E(ev)      X         Y         Z
    4.000000    0.000041    0.000126    0.000386
    4.100000    0.000469    0.001338    0.004056
    4.200000    0.001350    0.005095    0.008620
    4.300000    0.004286    0.025349    0.006719
    4.400000    0.014613    0.055003    0.008576
    4.500000    0.068745    0.080282    0.051093
    4.600000    0.140473    0.079873    0.124137
    4.700000    0.172659    0.094723    0.207921
    4.800000    0.218536    0.125513    0.292700
    4.900000    0.327040    0.217058    0.374211
    5.000000    0.456647    0.397432    0.500495
    5.100000    0.494850    0.647657    0.607954
    5.200000    0.446445    0.739211    0.576935
    5.300000    0.471206    0.650322    0.562927
    5.400000    0.496798    0.563463    0.694101
    5.500000    0.502179    0.472960    0.746228
    5.600000    0.473384    0.448553    0.687058
    5.700000    0.430742    0.429517    0.551710
    5.800000    0.463440    0.426379    0.466716
    5.900000    0.439928    0.434698    0.459363
    6.000000    0.470241    0.403354    0.477066
    6.100000    0.594467    0.392526    0.518492
    6.200000    0.609146    0.489210    0.675723
    6.300000    0.696020    0.595578    0.890054
    6.400000    0.747013    0.730635    0.908334
    6.500000    0.908340    0.960790    0.943733
    6.600000    1.252073    1.175985    1.003635
    6.700000    1.358167    1.395570    1.305724
    6.800000    1.691526    1.615789    1.711032
    6.900000    2.170646    1.918255    2.081816
    7.000000    2.314620    2.276877    2.266930
    7.100000    2.467568    2.672420    2.444935
    7.200000    2.872123    2.968710    2.788292
    7.300000    2.956590    3.097884    3.045274
    7.400000    2.818993    3.301215    3.192122
    7.500000    2.998049    3.255221    3.195875
```

### At 300 K, snapshot 8

The least gap on the mesh is 4.4573 eV. VASP printed these diagonal components:

```
  frequency dependent IMAGINARY DIELECTRIC FUNCTION (independent particle, no local field effects) density-density
     E(ev)      X         Y         Z
    4.000000    0.000000    0.000000    0.000000
    4.100000    0.000000    0.000000    0.000000
    4.200000    0.000008    0.000002    0.000004
    4.300000    0.001403    0.000354    0.000591
    4.400000    0.035189    0.009979    0.014763
    4.500000    0.140086    0.054747    0.083234
    4.600000    0.125535    0.108265    0.195922
    4.700000    0.091249    0.178927    0.308510
    4.800000    0.116849    0.176454    0.338148
    4.900000    0.252149    0.225737    0.386948
    5.000000    0.431352    0.415427    0.537849
    5.100000    0.484561    0.668070    0.515094
    5.200000    0.465678    0.715483    0.453221
    5.300000    0.506961    0.618712    0.500186
    5.400000    0.533324    0.569886    0.608158
    5.500000    0.492211    0.604207    0.733770
    5.600000    0.486700    0.617562    0.698382
    5.700000    0.524610    0.615660    0.568019
    5.800000    0.508778    0.608957    0.473750
    5.900000    0.473085    0.572216    0.453610
    6.000000    0.455944    0.557208    0.492612
    6.100000    0.439015    0.513633    0.547927
    6.200000    0.497139    0.499271    0.677777
    6.300000    0.687737    0.526587    0.818273
    6.400000    0.820298    0.590823    0.928359
    6.500000    0.899889    0.775929    1.054848
    6.600000    1.143567    1.069661    1.170282
    6.700000    1.374499    1.235964    1.366262
    6.800000    1.548076    1.400104    1.616114
    6.900000    1.821148    1.742401    1.792687
    7.000000    2.147651    2.170787    1.969575
    7.100000    2.445313    2.604359    2.280830
    7.200000    2.641936    2.877702    2.725912
    7.300000    2.974533    3.006547    3.090931
    7.400000    3.295941    2.973307    3.320523
    7.500000    3.535469    3.051686    3.392405
```

### The onset and the weight

VASP's data file has the same curves more finely. Averaged over the three directions, over steps of 0.02 eV, and over each pair of arrangements, they are:

```
E (eV), at rest, snapshots 2 and 4, snapshots 6 and 8
4.00 0.0000 0.0000 0.0001
4.02 0.0000 0.0001 0.0002
4.04 0.0000 0.0002 0.0003
4.06 0.0000 0.0003 0.0005
4.08 0.0000 0.0006 0.0007
4.10 0.0000 0.0009 0.0010
4.12 0.0000 0.0014 0.0013
4.14 0.0000 0.0021 0.0016
4.16 0.0000 0.0028 0.0019
4.18 0.0000 0.0035 0.0022
4.20 0.0000 0.0042 0.0025
4.22 0.0000 0.0049 0.0029
4.24 0.0000 0.0055 0.0035
4.26 0.0000 0.0061 0.0042
4.28 0.0000 0.0069 0.0052
4.30 0.0000 0.0080 0.0065
4.32 0.0000 0.0095 0.0081
4.34 0.0000 0.0116 0.0102
4.36 0.0000 0.0141 0.0131
4.38 0.0000 0.0170 0.0173
4.40 0.0000 0.0203 0.0232
4.42 0.0000 0.0239 0.0311
4.44 0.0000 0.0278 0.0413
4.46 0.0000 0.0322 0.0534
4.48 0.0000 0.0369 0.0665
4.50 0.0000 0.0421 0.0796
4.52 0.0000 0.0478 0.0919
4.54 0.0000 0.0538 0.1027
4.56 0.0001 0.0602 0.1121
4.58 0.0002 0.0672 0.1206
4.60 0.0004 0.0753 0.1291
4.62 0.0010 0.0850 0.1380
4.64 0.0021 0.0968 0.1475
4.66 0.0041 0.1114 0.1574
4.68 0.0075 0.1289 0.1669
4.70 0.0125 0.1493 0.1756
4.72 0.0196 0.1721 0.1831
4.74 0.0291 0.1970 0.1896
4.76 0.0409 0.2233 0.1959
4.78 0.0552 0.2504 0.2029
4.80 0.0720 0.2779 0.2115
4.82 0.0917 0.3053 0.2225
4.84 0.1150 0.3323 0.2364
4.86 0.1426 0.3584 0.2534
4.88 0.1745 0.3834 0.2737
4.90 0.2102 0.4070 0.2974
4.92 0.2477 0.4290 0.3245
4.94 0.2845 0.4492 0.3547
4.96 0.3177 0.4671 0.3877
4.98 0.3451 0.4817 0.4221
5.00 0.3660 0.4919 0.4564
5.02 0.3812 0.4967 0.4887
5.04 0.3931 0.4953 0.5172
5.06 0.4050 0.4883 0.5405
5.08 0.4204 0.4772 0.5578
5.10 0.4415 0.4641 0.5694
5.12 0.4695 0.4512 0.5756
5.14 0.5036 0.4403 0.5773
5.16 0.5419 0.4320 0.5757
5.18 0.5816 0.4263 0.5716
5.20 0.6200 0.4227 0.5661
5.22 0.6551 0.4208 0.5604
5.24 0.6859 0.4204 0.5553
5.26 0.7117 0.4219 0.5519
5.28 0.7320 0.4258 0.5507
5.30 0.7456 0.4325 0.5519
5.32 0.7512 0.4424 0.5551
5.34 0.7471 0.4551 0.5598
5.36 0.7328 0.4700 0.5655
5.38 0.7088 0.4860 0.5716
5.40 0.6772 0.5017 0.5776
5.42 0.6413 0.5159 0.5830
5.44 0.6048 0.5277 0.5874
5.46 0.5707 0.5366 0.5904
5.48 0.5414 0.5428 0.5919
5.50 0.5182 0.5469 0.5918
5.52 0.5014 0.5500 0.5901
5.54 0.4906 0.5534 0.5869
5.56 0.4845 0.5578 0.5822
5.58 0.4818 0.5638 0.5761
5.60 0.4806 0.5711 0.5685
5.62 0.4797 0.5790 0.5597
5.64 0.4784 0.5863 0.5499
5.66 0.4769 0.5917 0.5397
5.68 0.4757 0.5943 0.5295
5.70 0.4757 0.5937 0.5201
5.72 0.4771 0.5901 0.5119
5.74 0.4797 0.5842 0.5051
5.76 0.4824 0.5771 0.4996
5.78 0.4843 0.5697 0.4952
5.80 0.4843 0.5625 0.4913
5.82 0.4820 0.5553 0.4875
5.84 0.4772 0.5478 0.4835
5.86 0.4704 0.5395 0.4793
5.88 0.4621 0.5303 0.4753
5.90 0.4532 0.5203 0.4722
5.92 0.4449 0.5103 0.4704
5.94 0.4384 0.5009 0.4700
5.96 0.4352 0.4927 0.4711
5.98 0.4357 0.4860 0.4732
6.00 0.4398 0.4808 0.4761
6.02 0.4465 0.4771 0.4796
6.04 0.4542 0.4750 0.4836
6.06 0.4613 0.4746 0.4883
6.08 0.4670 0.4759 0.4940
6.10 0.4710 0.4786 0.5011
6.12 0.4741 0.4825 0.5100
6.14 0.4767 0.4870 0.5213
6.16 0.4794 0.4919 0.5356
6.18 0.4821 0.4968 0.5535
6.20 0.4840 0.5017 0.5749
6.22 0.4846 0.5070 0.5995
6.24 0.4834 0.5131 0.6261
6.26 0.4809 0.5206 0.6532
6.28 0.4785 0.5300 0.6790
6.30 0.4781 0.5415 0.7022
6.32 0.4821 0.5553 0.7221
6.34 0.4923 0.5711 0.7391
6.36 0.5094 0.5886 0.7546
6.38 0.5327 0.6074 0.7703
6.40 0.5598 0.6270 0.7878
6.42 0.5876 0.6470 0.8083
6.44 0.6129 0.6672 0.8322
6.46 0.6335 0.6878 0.8596
6.48 0.6493 0.7089 0.8902
6.50 0.6616 0.7313 0.9241
6.52 0.6732 0.7560 0.9615
6.54 0.6864 0.7843 1.0022
6.56 0.7022 0.8175 1.0458
6.58 0.7196 0.8567 1.0908
6.60 0.7363 0.9024 1.1358
6.62 0.7499 0.9547 1.1792
6.64 0.7593 1.0130 1.2204
6.66 0.7655 1.0762 1.2600
6.68 0.7722 1.1433 1.2991
6.70 0.7841 1.2128 1.3396
6.72 0.8060 1.2835 1.3828
6.74 0.8415 1.3549 1.4298
6.76 0.8927 1.4263 1.4813
6.78 0.9600 1.4979 1.5372
6.80 1.0425 1.5695 1.5973
6.82 1.1388 1.6408 1.6609
6.84 1.2464 1.7111 1.7266
6.86 1.3625 1.7794 1.7930
6.88 1.4840 1.8445 1.8583
6.90 1.6075 1.9053 1.9209
6.92 1.7303 1.9612 1.9801
6.94 1.8503 2.0123 2.0355
6.96 1.9657 2.0595 2.0882
6.98 2.0755 2.1045 2.1396
7.00 2.1786 2.1497 2.1912
7.02 2.2741 2.1980 2.2446
7.04 2.3618 2.2520 2.3006
7.06 2.4421 2.3132 2.3597
7.08 2.5163 2.3817 2.4216
7.10 2.5862 2.4557 2.4860
7.12 2.6539 2.5320 2.5522
7.14 2.7213 2.6075 2.6194
7.16 2.7900 2.6795 2.6862
7.18 2.8613 2.7469 2.7510
7.20 2.9360 2.8098 2.8121
7.22 3.0143 2.8694 2.8678
7.24 3.0955 2.9269 2.9172
7.26 3.1780 2.9829 2.9599
7.28 3.2595 3.0371 2.9966
7.30 3.3369 3.0883 3.0284
7.32 3.4071 3.1357 3.0566
7.34 3.4667 3.1787 3.0823
7.36 3.5133 3.2177 3.1063
7.38 3.5451 3.2535 3.1289
7.40 3.5616 3.2872 3.1503
7.42 3.5638 3.3196 3.1703
7.44 3.5542 3.3506 3.1889
7.46 3.5366 3.3797 3.2061
7.48 3.5163 3.4056 3.2224
7.50 3.4990 3.4274 3.2381
```

Each is summed from zero, a row standing for 0.01 eV on either side, and the table gives the photon energy by which the area reaches each value. Areas are used since the mesh leaves spikes in the curve itself.

| Area under ε₂ from zero (eV) | Reached at rest by (eV) | At 300 K, snapshots 2 and 4 (eV) | At 300 K, snapshots 6 and 8 (eV) | Shift (meV) |
| --- | --- | --- | --- | --- |
| 0.01 | 4.857 | 4.586 | 4.536 | −296 ± 25 |
| 0.03 | 4.949 | 4.747 | 4.685 | −233 ± 31 |
| 0.1 | 5.128 | 4.952 | 4.967 | −169 ± 7 |
| 0.3 | 5.427 | 5.392 | 5.337 | −62 ± 28 |
| 1 | 6.728 | 6.613 | 6.523 | −160 ± 45 |

The area in each window, in eV, shows how the motion changes the absorption there.

| Window (eV) | At rest | At 300 K |
| --- | --- | --- |
| 4.0 to 4.5 | 0.0000 | 0.0060 ± 0.0008 |
| 4.5 to 5.0 | 0.0471 | 0.1124 ± 0.0051 |
| 5.0 to 5.5 | 0.2941 | 0.2573 ± 0.0230 |
| 5.5 to 6.0 | 0.2362 | 0.2674 ± 0.0090 |
| 6.0 to 6.5 | 0.2542 | 0.2999 ± 0.0255 |
| 6.5 to 7.0 | 0.5554 | 0.7283 ± 0.0262 |
| 7.0 to 7.5 | 1.5306 | 1.4323 ± 0.0117 |

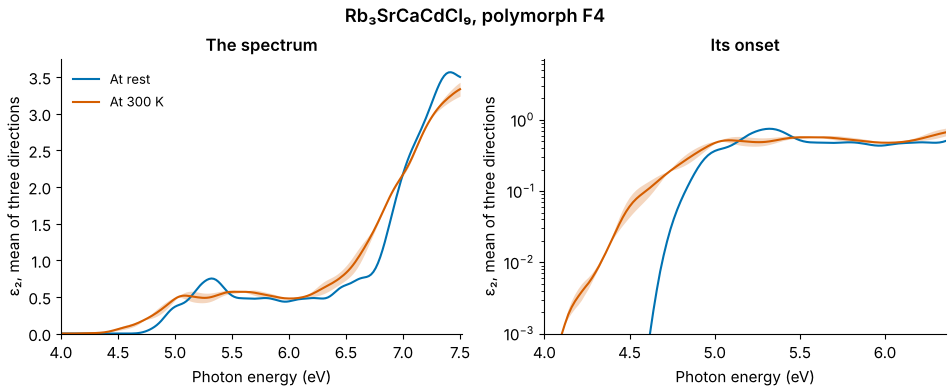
The imaginary part of the permittivity in a supercell of 60 atoms of PET-MAD's structure, at rest and displaced as at 300 K, on a linear and a logarithmic scale. The shading spans the two pairs of arrangements. Both curves have the same Gaussian smearing of 0.1 eV.

### Limits

Both curves are for PET-MAD's version of the structure, and not DFT's. At rest its gap is 4.70 eV where DFT's structure has 4.73 eV, and DFT's root mean square force on it is 0.02 eV/Å.

The mesh's least gap at rest is 4.77 eV, against 4.70 eV at the wave vectors where the gap's shift is followed. A mesh this coarse can leave false peaks in either curve, and no finer one was tried.

The smallest areas can follow the smearing's tail and each arrangement's outermost levels, whose least gaps on the mesh are 4.19, 4.55, 4.15 and 4.46 eV. Those depend on the supercell's size, so these shifts aren't the gap's.

Electrons and holes don't interact, the gap is that of r²SCAN+rVV10, and spin–orbit coupling, thermal expansion and polar waves longer than the supercell are left out.

The bars are half the difference between two pairs of arrangements, and at least one in the last digit. They cover sampling alone, and two pairs can agree by chance.

The arrangements are snapshots of classical dynamics in PET-MAD, with no zero-point motion. The farthest that an atom lies from its site in each is 0.79, 0.61, 0.71 and 0.82 Å.

### Wall time and hardware

VASP, r²SCAN+rVV10, self-consistent density and optical spectrum of a supercell of 60 atoms: a median of 22 min of wall time each (16 to 61 over 5 runs, to the nearest minute), on 60 virtual x86-64 CPUs of shared hosts, with one rank on each or on every other one
